# Thermal conductivity of the lattice: MgCu2Se3O8, polymorph S2

The DFT runs are in VASP (r²SCAN+rVV10).

The nominal charges in MgCu2Se3O8 are Mg +2, Cu +1, Se +4 and O -2.

The phonons here are calculated in the learned interatomic potential that was used for the structure search.

Phonons carry heat in two ways. Each mode travels as a particle until it is scattered, which gives κ = Σ c·v·v·τ/V from its heat capacity c, group velocity v and lifetime τ. Where branches lie closer together than their widths, heat also passes between them like a wave. That second part, the coherence, comes from the terms of the Green–Kubo formula that join two different branches at one wave vector, each weighted by a Lorentzian of their difference in frequency with the sum of their widths. It is negligible in simple crystals, but its share grows with temperature, and it can dominate in large or soft cells. Both need the modes' widths, and so the cubic part of the energy.

## Polymorph S2

The structure (56 atoms in the primitive cell) is at rest in the potential, and its harmonic constants come from a supercell of 2968 atoms.

### How anharmonic it is

Six supercells were drawn at each temperature from the harmonic phonons' own distribution of displacements, with zero-point motion and without modes under 0.3 THz. The measure is the rms of the force that the harmonic constants miss, over the rms of the whole force. The test's supercell is smaller than the phonons', and has harmonic constants of its own. Perturbation theory is taken here to be rough where that passes 0.4.

| T (K) | All atoms | O | Mg | Cu | Se |
| --- | --- | --- | --- | --- | --- |
| 100 | 0.189 | 0.187 | 0.262 | 0.223 | 0.184 |
| 300 | 0.251 | 0.256 | 0.316 | 0.265 | 0.235 |
| 600 | 0.367 | 0.384 | 0.418 | 0.400 | 0.333 |

### Third-order force constants

Each atom of the primitive cell was moved by ±0.03 Å along each axis, together with each atom within 5.41 Å of it, in a supercell of 224 atoms. That took 99,720 supercells. From the force F on a third atom, Φ = −[F(+,+) − F(+,−) − F(−,+) + F(−,−)]/(4h²), where h is the step. The constants were kept for the 65,480 ordered sets of three atoms, the first in the primitive cell, that all lie within that range of one another. They should not depend on the order of the three, and averaging over the orders changed them by 0.41%. They should also sum to zero over any one atom, since moving the whole crystal costs nothing. The cut-off breaks that rule slightly, and restoring it changed them by 0.49%.

### Widths

A mode decays into two others, or merges with one, at a rate given by the golden rule, and its width is that rate over 2π. The sum runs over a mesh of 72 wave vectors, of which 38 are distinct, with tetrahedra for the conservation of energy. Natural isotopes add a width that doesn't depend on temperature. Widths here are full widths in THz, and a lifetime is τ = 1/(2π × width). These are the optical modes at Γ. The rule fails for a mode that is wider than its frequency, and overstates the isotopes' width in a flat branch. No separate long-range electric term is added to the phonons, so the splitting of longitudinal from transverse optical modes is missing at Γ and rough near it.

| Mode | THz | Width at 100 K | 300 K | 600 K | From isotopes | Lifetime at 300 K (ps) |
| --- | --- | --- | --- | --- | --- | --- |
| 4 | 1.27 | 0.0128 | 0.0459 | 0.0940 | 0.0001 | 3.46 |
| 5 | 1.49 | 0.0086 | 0.0358 | 0.0747 | 0.0002 | 4.42 |
| 6 | 1.62 | 0.0108 | 0.0428 | 0.0889 | 0.0003 | 3.70 |
| 7 | 1.69 | 0.0116 | 0.0429 | 0.0883 | 0.0002 | 3.69 |
| 8 | 1.84 | 0.0110 | 0.0442 | 0.0922 | 0.0004 | 3.57 |
| 9 | 1.93 | 0.0167 | 0.0649 | 0.1344 | 0.0006 | 2.43 |
| 10 | 2.00 | 0.0131 | 0.0505 | 0.1043 | 0.0009 | 3.10 |
| 11 | 2.04 | 0.0139 | 0.0509 | 0.1045 | 0.0010 | 3.07 |
| 12 | 2.06 | 0.0147 | 0.0547 | 0.1125 | 0.0020 | 2.80 |
| 13 | 2.16 | 0.0169 | 0.0636 | 0.1309 | 0.0004 | 2.49 |
| 14 | 2.16 | 0.0134 | 0.0489 | 0.1003 | 0.0008 | 3.20 |
| 15 | 2.24 | 0.0094 | 0.0360 | 0.0744 | 0.0008 | 4.32 |
| 16 | 2.30 | 0.0116 | 0.0440 | 0.0906 | 0.0004 | 3.58 |
| 17 | 2.41 | 0.0094 | 0.0369 | 0.0766 | 0.0005 | 4.26 |
| 18 | 2.41 | 0.0187 | 0.0684 | 0.1401 | 0.0004 | 2.31 |
| 19 | 2.45 | 0.0126 | 0.0490 | 0.1020 | 0.0010 | 3.18 |
| 20 | 2.49 | 0.0163 | 0.0672 | 0.1406 | 0.0012 | 2.33 |
| 21 | 2.51 | 0.0121 | 0.0458 | 0.0946 | 0.0006 | 3.43 |
| 22 | 2.53 | 0.0122 | 0.0444 | 0.0909 | 0.0005 | 3.54 |
| 23 | 2.65 | 0.0203 | 0.0779 | 0.1605 | 0.0005 | 2.03 |
| 24 | 2.77 | 0.0147 | 0.0548 | 0.1135 | 0.0005 | 2.88 |
| 25 | 2.79 | 0.0190 | 0.0749 | 0.1560 | 0.0008 | 2.10 |
| 26 | 2.89 | 0.0122 | 0.0446 | 0.0918 | 0.0009 | 3.50 |
| 27 | 2.93 | 0.0201 | 0.0791 | 0.1648 | 0.0007 | 2.00 |
| 28 | 2.94 | 0.0115 | 0.0433 | 0.0899 | 0.0007 | 3.62 |
| 29 | 2.95 | 0.0154 | 0.0573 | 0.1184 | 0.0020 | 2.68 |
| 30 | 3.01 | 0.0179 | 0.0652 | 0.1344 | 0.0007 | 2.41 |
| 31 | 3.12 | 0.0220 | 0.0815 | 0.1681 | 0.0011 | 1.92 |
| 32 | 3.29 | 0.0181 | 0.0660 | 0.1357 | 0.0012 | 2.37 |
| 33 | 3.34 | 0.0287 | 0.1022 | 0.2101 | 0.0008 | 1.55 |
| 34 | 3.36 | 0.0268 | 0.1027 | 0.2123 | 0.0008 | 1.54 |
| 35 | 3.39 | 0.0178 | 0.0646 | 0.1334 | 0.0019 | 2.40 |
| 36 | 3.47 | 0.0263 | 0.0964 | 0.1985 | 0.0007 | 1.64 |
| 37 | 3.63 | 0.0416 | 0.1420 | 0.2907 | 0.0014 | 1.11 |
| 38 | 3.66 | 0.0269 | 0.0893 | 0.1819 | 0.0061 | 1.67 |
| 39 | 3.69 | 0.0292 | 0.1014 | 0.2080 | 0.0012 | 1.55 |
| 40 | 3.77 | 0.0265 | 0.0934 | 0.1917 | 0.0019 | 1.67 |
| 41 | 3.81 | 0.0315 | 0.1053 | 0.2157 | 0.0027 | 1.47 |
| 42 | 3.90 | 0.0366 | 0.1222 | 0.2489 | 0.0014 | 1.29 |
| 43 | 4.09 | 0.0386 | 0.1367 | 0.2815 | 0.0008 | 1.16 |
| 44 | 4.10 | 0.0207 | 0.0730 | 0.1509 | 0.0012 | 2.15 |
| 45 | 4.21 | 0.0416 | 0.1437 | 0.2953 | 0.0007 | 1.10 |
| 46 | 4.32 | 0.0264 | 0.0991 | 0.2058 | 0.0011 | 1.59 |
| 47 | 4.32 | 0.0414 | 0.1407 | 0.2873 | 0.0015 | 1.12 |
| 48 | 4.37 | 0.0353 | 0.1246 | 0.2566 | 0.0013 | 1.26 |
| 49 | 4.45 | 0.0430 | 0.1467 | 0.2997 | 0.0033 | 1.06 |
| 50 | 4.53 | 0.0425 | 0.1456 | 0.2982 | 0.0008 | 1.09 |
| 51 | 4.54 | 0.0458 | 0.1550 | 0.3166 | 0.0007 | 1.02 |
| 52 | 4.64 | 0.0566 | 0.1976 | 0.4066 | 0.0012 | 0.801 |
| 53 | 4.74 | 0.0372 | 0.1339 | 0.2773 | 0.0016 | 1.17 |
| 54 | 4.79 | 0.0594 | 0.2042 | 0.4179 | 0.0023 | 0.771 |
| 55 | 4.82 | 0.0392 | 0.1421 | 0.2947 | 0.0022 | 1.10 |
| 56 | 4.90 | 0.0361 | 0.1211 | 0.2482 | 0.0016 | 1.30 |
| 57 | 4.97 | 0.0564 | 0.1976 | 0.4077 | 0.0016 | 0.799 |
| 58 | 5.09 | 0.0432 | 0.1607 | 0.3372 | 0.0015 | 0.981 |
| 59 | 5.17 | 0.0416 | 0.1480 | 0.3073 | 0.0040 | 1.05 |
| 60 | 5.29 | 0.0570 | 0.1952 | 0.4045 | 0.0016 | 0.809 |
| 61 | 5.30 | 0.0365 | 0.1292 | 0.2679 | 0.0015 | 1.22 |
| 62 | 5.48 | 0.0454 | 0.1479 | 0.3022 | 0.0021 | 1.06 |
| 63 | 5.56 | 0.2361 | 0.7581 | 1.5380 | 0.0093 | 0.207 |
| 64 | 5.63 | 0.0556 | 0.1820 | 0.3721 | 0.0040 | 0.856 |
| 65 | 5.74 | 0.0722 | 0.2353 | 0.4826 | 0.0014 | 0.672 |
| 66 | 5.93 | 0.0709 | 0.2254 | 0.4592 | 0.0021 | 0.700 |
| 67 | 6.06 | 0.0761 | 0.2530 | 0.5196 | 0.0003 | 0.628 |
| 68 | 6.18 | 0.1339 | 0.4056 | 0.8212 | 0.0004 | 0.392 |
| 69 | 6.33 | 0.0570 | 0.2005 | 0.4183 | 0.0005 | 0.792 |
| 70 | 6.66 | 0.1152 | 0.3675 | 0.7540 | 0.0000 | 0.433 |
| 71 | 6.86 | 0.0598 | 0.2073 | 0.4306 | 0.0062 | 0.745 |
| 72 | 7.00 | 0.0766 | 0.2562 | 0.5362 | 0.0101 | 0.598 |
| 73 | 7.06 | 0.0959 | 0.3148 | 0.6503 | 0.0142 | 0.484 |
| 74 | 7.25 | 0.0817 | 0.2677 | 0.5551 | 0.0005 | 0.593 |
| 75 | 7.35 | 0.1513 | 0.4570 | 0.9375 | 0.0012 | 0.347 |
| 76 | 7.41 | 0.1004 | 0.3079 | 0.6362 | 0.0016 | 0.514 |
| 77 | 7.63 | 0.0613 | 0.2337 | 0.4972 | 0.0023 | 0.674 |
| 78 | 7.68 | 0.0595 | 0.1935 | 0.4033 | 0.0098 | 0.783 |
| 79 | 7.69 | 0.0703 | 0.2519 | 0.5323 | 0.0115 | 0.604 |
| 80 | 7.86 | 0.0671 | 0.2252 | 0.4736 | 0.0024 | 0.700 |
| 81 | 8.12 | 0.0658 | 0.2203 | 0.4648 | 0.0012 | 0.718 |
| 82 | 8.20 | 0.0930 | 0.2748 | 0.5609 | 0.0056 | 0.568 |
| 83 | 8.27 | 0.0967 | 0.3393 | 0.7131 | 0.0139 | 0.451 |
| 84 | 8.45 | 0.0834 | 0.2598 | 0.5432 | 0.0008 | 0.611 |
| 85 | 8.52 | 0.0962 | 0.3122 | 0.6414 | 0.0228 | 0.475 |
| 86 | 8.52 | 0.1338 | 0.3871 | 0.7940 | 0.0017 | 0.409 |
| 87 | 8.77 | 0.0679 | 0.2282 | 0.4729 | 0.0065 | 0.678 |
| 88 | 8.95 | 0.0613 | 0.2030 | 0.4217 | 0.0046 | 0.767 |
| 89 | 8.96 | 0.0555 | 0.1650 | 0.3369 | 0.0026 | 0.950 |
| 90 | 9.05 | 0.0966 | 0.3094 | 0.6375 | 0.0036 | 0.508 |
| 91 | 9.12 | 0.0597 | 0.1803 | 0.3709 | 0.0014 | 0.876 |
| 92 | 9.29 | 0.1001 | 0.3227 | 0.6619 | 0.0055 | 0.485 |
| 93 | 9.41 | 0.0987 | 0.3176 | 0.6521 | 0.0145 | 0.479 |
| 94 | 9.49 | 0.0692 | 0.2152 | 0.4473 | 0.0022 | 0.732 |
| 95 | 9.58 | 0.0696 | 0.2395 | 0.5055 | 0.0100 | 0.638 |
| 96 | 9.66 | 0.1291 | 0.3945 | 0.8085 | 0.0108 | 0.393 |
| 97 | 9.81 | 0.0800 | 0.2362 | 0.4925 | 0.0017 | 0.669 |
| 98 | 9.88 | 0.0983 | 0.2980 | 0.6084 | 0.0284 | 0.488 |
| 99 | 9.97 | 0.0531 | 0.1853 | 0.3960 | 0.0033 | 0.844 |
| 100 | 10.02 | 0.0750 | 0.2376 | 0.5022 | 0.0058 | 0.654 |
| 101 | 10.17 | 0.0710 | 0.2096 | 0.4365 | 0.0023 | 0.751 |
| 102 | 10.21 | 0.1255 | 0.3583 | 0.7246 | 0.0127 | 0.429 |
| 103 | 10.35 | 0.0621 | 0.1960 | 0.4079 | 0.0012 | 0.807 |
| 104 | 10.43 | 0.0886 | 0.2588 | 0.5289 | 0.0102 | 0.592 |
| 105 | 10.53 | 0.1075 | 0.2989 | 0.6038 | 0.0103 | 0.515 |
| 106 | 10.63 | 0.1514 | 0.4392 | 0.8916 | 0.0167 | 0.349 |
| 107 | 10.72 | 0.1154 | 0.3219 | 0.6546 | 0.0020 | 0.491 |
| 108 | 10.83 | 0.1379 | 0.3708 | 0.7516 | 0.0366 | 0.391 |
| 109 | 11.12 | 0.0364 | 0.1259 | 0.2693 | 0.0011 | 1.25 |
| 110 | 11.23 | 0.1403 | 0.3834 | 0.7757 | 0.0020 | 0.413 |
| 111 | 11.53 | 0.1239 | 0.3486 | 0.7054 | 0.2387 | 0.271 |
| 112 | 11.83 | 0.1277 | 0.3522 | 0.7128 | 0.0102 | 0.439 |
| 113 | 12.07 | 0.0653 | 0.1557 | 0.3055 | 0.0000 | 1.02 |
| 114 | 12.70 | 0.2340 | 0.5199 | 1.0051 | 0.0790 | 0.266 |
| 115 | 12.93 | 0.0720 | 0.1751 | 0.3548 | 0.0000 | 0.909 |
| 116 | 13.74 | 0.1212 | 0.3099 | 0.6336 | 0.0119 | 0.495 |
| 117 | 13.80 | 0.1567 | 0.3607 | 0.7200 | 0.0645 | 0.374 |
| 118 | 14.02 | 0.1498 | 0.3514 | 0.6978 | 0.0053 | 0.446 |
| 119 | 14.04 | 0.1088 | 0.3079 | 0.6461 | 0.0025 | 0.513 |
| 120 | 14.19 | 0.2011 | 0.4540 | 0.8941 | 0.0061 | 0.346 |
| 121 | 14.39 | 0.1283 | 0.3214 | 0.6558 | 0.0001 | 0.495 |
| 122 | 14.77 | 0.2025 | 0.4750 | 0.9486 | 0.0094 | 0.329 |
| 123 | 14.83 | 0.2059 | 0.4819 | 0.9566 | 0.0091 | 0.324 |
| 124 | 14.86 | 0.2523 | 0.5654 | 1.1084 | 0.0069 | 0.278 |
| 125 | 15.51 | 0.1466 | 0.3588 | 0.7248 | 0.0019 | 0.441 |
| 126 | 15.68 | 0.1755 | 0.4252 | 0.8575 | 0.0006 | 0.374 |
| 127 | 15.72 | 0.1487 | 0.3376 | 0.6685 | 0.0016 | 0.469 |
| 128 | 16.01 | 0.2139 | 0.4629 | 0.9109 | 0.0107 | 0.336 |
| 129 | 16.04 | 0.1609 | 0.4234 | 0.8795 | 0.0118 | 0.366 |
| 130 | 16.12 | 0.2145 | 0.4754 | 0.9277 | 0.0099 | 0.328 |
| 131 | 16.45 | 0.1430 | 0.3093 | 0.6077 | 0.0000 | 0.515 |
| 132 | 16.71 | 0.1096 | 0.2341 | 0.4564 | 0.0063 | 0.662 |
| 133 | 17.25 | 0.1287 | 0.2547 | 0.4845 | 0.0000 | 0.625 |
| 134 | 17.40 | 0.1577 | 0.2959 | 0.5538 | 0.0463 | 0.465 |
| 135 | 17.52 | 0.1726 | 0.3527 | 0.6764 | 0.0040 | 0.446 |
| 136 | 17.80 | 0.2728 | 0.5220 | 0.9801 | 0.0100 | 0.299 |
| 137 | 17.99 | 0.2411 | 0.4491 | 0.8424 | 0.0085 | 0.348 |
| 138 | 18.12 | 0.2148 | 0.4474 | 0.8596 | 0.0070 | 0.350 |
| 139 | 18.66 | 0.1720 | 0.3566 | 0.6824 | 0.0055 | 0.440 |
| 140 | 18.76 | 0.1931 | 0.4086 | 0.7937 | 0.0114 | 0.379 |
| 141 | 21.74 | 0.0757 | 0.1379 | 0.2544 | 0.1272 | 0.600 |
| 142 | 21.79 | 0.0946 | 0.1752 | 0.3245 | 0.0406 | 0.737 |
| 143 | 22.21 | 0.0936 | 0.1812 | 0.3378 | 0.0666 | 0.642 |
| 144 | 22.30 | 0.1347 | 0.2370 | 0.4319 | 0.0399 | 0.575 |
| 145 | 22.70 | 0.1002 | 0.1844 | 0.3407 | 0.0756 | 0.612 |
| 146 | 22.97 | 0.1481 | 0.2437 | 0.4348 | 0.0118 | 0.623 |
| 147 | 23.20 | 0.2893 | 0.4677 | 0.8323 | 0.0000 | 0.340 |
| 148 | 23.41 | 0.1861 | 0.3361 | 0.6180 | 0.0721 | 0.390 |
| 149 | 23.44 | 0.1959 | 0.3176 | 0.5652 | 0.0219 | 0.469 |
| 150 | 23.73 | 0.2946 | 0.5002 | 0.9019 | 0.0180 | 0.307 |
| 151 | 23.85 | 0.2105 | 0.3643 | 0.6600 | 0.0098 | 0.425 |
| 152 | 23.91 | 0.2566 | 0.4415 | 0.7987 | 0.0115 | 0.351 |
| 153 | 24.61 | 0.3329 | 0.4858 | 0.8315 | 0.0600 | 0.292 |
| 154 | 24.63 | 0.3031 | 0.4468 | 0.7662 | 0.0806 | 0.302 |
| 155 | 25.12 | 0.1505 | 0.2644 | 0.4770 | 0.0028 | 0.596 |
| 156 | 25.39 | 0.2043 | 0.3334 | 0.5875 | 0.0680 | 0.396 |
| 157 | 25.60 | 0.1522 | 0.2734 | 0.4946 | 0.0551 | 0.485 |
| 158 | 25.69 | 0.1172 | 0.2148 | 0.3904 | 0.0010 | 0.738 |
| 159 | 25.99 | 0.1151 | 0.1978 | 0.3539 | 0.0002 | 0.804 |
| 160 | 26.01 | 0.1190 | 0.2109 | 0.3816 | 0.0008 | 0.752 |
| 161 | 26.20 | 0.1001 | 0.1711 | 0.3047 | 0.0560 | 0.701 |
| 162 | 26.60 | 0.0740 | 0.1226 | 0.2163 | 0.0000 | 1.30 |
| 163 | 26.61 | 0.0302 | 0.0527 | 0.0942 | 0.0010 | 2.96 |
| 164 | 26.92 | 0.0687 | 0.1290 | 0.2346 | 0.0197 | 1.07 |
| 165 | 27.75 | 0.0546 | 0.0960 | 0.1710 | 0.0440 | 1.14 |
| 166 | 27.80 | 0.0447 | 0.0776 | 0.1377 | 0.0029 | 1.98 |
| 167 | 28.07 | 0.0452 | 0.0868 | 0.1579 | 0.0713 | 1.01 |
| 168 | 28.33 | 0.0376 | 0.0716 | 0.1297 | 0.0123 | 1.90 |

Over the whole mesh at 300 K, with the branches numbered by frequency and the means weighted by heat capacity:

| Branch | Mean THz | Heat capacity (kJ/(m³ K)) | Mean speed (km/s) | Mean width (THz) | Particle conductivity (mW/(m K)) |
| --- | --- | --- | --- | --- | --- |
| 1 | 1.05 | 17.7 | 1.242 | 0.0248 | 127.1 |
| 2 | 1.17 | 17.7 | 1.340 | 0.0271 | 170.7 |
| 3 | 1.34 | 17.7 | 0.889 | 0.0343 | 46.3 |
| 4 | 1.47 | 17.9 | 0.899 | 0.0379 | 51.5 |
| 5 | 1.57 | 17.9 | 0.671 | 0.0375 | 19.2 |
| 6 | 1.65 | 17.9 | 0.548 | 0.0423 | 10.1 |
| 7 | 1.74 | 17.9 | 0.474 | 0.0433 | 7.0 |
| 8 | 1.83 | 17.9 | 0.463 | 0.0444 | 7.8 |
| 9 | 1.90 | 17.9 | 0.417 | 0.0467 | 5.2 |
| 10 | 1.96 | 17.9 | 0.385 | 0.0467 | 3.7 |
| 11 | 2.01 | 17.9 | 0.354 | 0.0483 | 3.3 |
| 12 | 2.07 | 17.8 | 0.357 | 0.0503 | 2.9 |
| 13 | 2.12 | 17.8 | 0.311 | 0.0474 | 2.6 |
| 14 | 2.17 | 17.8 | 0.415 | 0.0478 | 5.2 |
| 15 | 2.22 | 17.8 | 0.351 | 0.0489 | 3.1 |
| 16 | 2.27 | 17.8 | 0.402 | 0.0480 | 4.3 |
| 17 | 2.33 | 17.8 | 0.389 | 0.0519 | 3.3 |
| 18 | 2.39 | 17.8 | 0.381 | 0.0496 | 3.7 |
| 19 | 2.46 | 17.8 | 0.450 | 0.0480 | 4.9 |
| 20 | 2.51 | 17.8 | 0.418 | 0.0503 | 4.3 |
| 21 | 2.57 | 17.8 | 0.373 | 0.0522 | 3.0 |
| 22 | 2.64 | 17.7 | 0.378 | 0.0573 | 3.2 |
| 23 | 2.69 | 17.7 | 0.410 | 0.0533 | 3.7 |
| 24 | 2.76 | 17.7 | 0.353 | 0.0595 | 2.7 |
| 25 | 2.82 | 17.7 | 0.307 | 0.0652 | 1.7 |
| 26 | 2.87 | 17.7 | 0.369 | 0.0668 | 2.5 |
| 27 | 2.92 | 17.7 | 0.360 | 0.0690 | 2.2 |
| 28 | 2.98 | 17.7 | 0.354 | 0.0709 | 2.3 |
| 29 | 3.04 | 17.7 | 0.403 | 0.0731 | 2.6 |
| 30 | 3.09 | 17.6 | 0.396 | 0.0726 | 2.4 |
| 31 | 3.16 | 17.6 | 0.365 | 0.0725 | 2.3 |
| 32 | 3.24 | 17.6 | 0.425 | 0.0767 | 2.7 |
| 33 | 3.32 | 17.6 | 0.396 | 0.0864 | 2.1 |
| 34 | 3.40 | 17.6 | 0.417 | 0.0898 | 2.2 |
| 35 | 3.46 | 17.6 | 0.384 | 0.0948 | 1.9 |
| 36 | 3.53 | 17.5 | 0.373 | 0.0961 | 1.7 |
| 37 | 3.60 | 17.5 | 0.325 | 0.1024 | 1.4 |
| 38 | 3.65 | 17.5 | 0.230 | 0.1004 | 0.7 |
| 39 | 3.70 | 17.5 | 0.258 | 0.1047 | 0.8 |
| 40 | 3.76 | 17.5 | 0.283 | 0.1060 | 0.9 |
| 41 | 3.81 | 17.5 | 0.394 | 0.1127 | 1.7 |
| 42 | 3.89 | 17.4 | 0.493 | 0.1086 | 3.0 |
| 43 | 3.97 | 17.4 | 0.518 | 0.1212 | 2.8 |
| 44 | 4.05 | 17.4 | 0.467 | 0.1164 | 2.0 |
| 45 | 4.13 | 17.4 | 0.376 | 0.1245 | 1.4 |
| 46 | 4.20 | 17.3 | 0.407 | 0.1268 | 1.5 |
| 47 | 4.28 | 17.3 | 0.423 | 0.1314 | 1.6 |
| 48 | 4.34 | 17.3 | 0.407 | 0.1452 | 1.3 |
| 49 | 4.43 | 17.3 | 0.418 | 0.1423 | 1.4 |
| 50 | 4.50 | 17.3 | 0.416 | 0.1379 | 1.6 |
| 51 | 4.58 | 17.2 | 0.379 | 0.1593 | 1.1 |
| 52 | 4.65 | 17.2 | 0.336 | 0.1646 | 0.9 |
| 53 | 4.74 | 17.2 | 0.380 | 0.1695 | 1.0 |
| 54 | 4.80 | 17.2 | 0.346 | 0.1640 | 0.9 |
| 55 | 4.86 | 17.1 | 0.323 | 0.1683 | 0.7 |
| 56 | 4.92 | 17.1 | 0.318 | 0.1599 | 0.7 |
| 57 | 4.98 | 17.1 | 0.398 | 0.1837 | 0.9 |
| 58 | 5.07 | 17.1 | 0.344 | 0.1728 | 0.8 |
| 59 | 5.15 | 17.0 | 0.411 | 0.1807 | 1.1 |
| 60 | 5.23 | 17.0 | 0.357 | 0.1688 | 0.8 |
| 61 | 5.32 | 17.0 | 0.374 | 0.1783 | 0.9 |
| 62 | 5.42 | 16.9 | 0.438 | 0.1926 | 1.2 |
| 63 | 5.54 | 16.9 | 0.399 | 0.2294 | 0.8 |
| 64 | 5.66 | 16.8 | 0.311 | 0.2778 | 0.4 |
| 65 | 5.75 | 16.8 | 0.392 | 0.2708 | 0.6 |
| 66 | 5.86 | 16.7 | 0.370 | 0.2793 | 0.6 |
| 67 | 5.98 | 16.7 | 0.407 | 0.2244 | 0.8 |
| 68 | 6.21 | 16.6 | 0.415 | 0.3192 | 0.6 |
| 69 | 6.39 | 16.5 | 0.449 | 0.3368 | 0.6 |
| 70 | 6.81 | 16.3 | 0.452 | 0.2666 | 0.8 |
| 71 | 6.89 | 16.3 | 0.404 | 0.2832 | 0.6 |
| 72 | 7.02 | 16.2 | 0.284 | 0.2910 | 0.3 |
| 73 | 7.09 | 16.2 | 0.396 | 0.2792 | 0.6 |
| 74 | 7.18 | 16.2 | 0.370 | 0.2616 | 0.5 |
| 75 | 7.29 | 16.1 | 0.445 | 0.2636 | 0.8 |
| 76 | 7.43 | 16.0 | 0.421 | 0.2856 | 0.7 |
| 77 | 7.58 | 16.0 | 0.331 | 0.2617 | 0.5 |
| 78 | 7.68 | 15.9 | 0.276 | 0.2594 | 0.3 |
| 79 | 7.79 | 15.9 | 0.375 | 0.2967 | 0.5 |
| 80 | 7.89 | 15.8 | 0.334 | 0.3200 | 0.4 |
| 81 | 7.99 | 15.7 | 0.376 | 0.2951 | 0.5 |
| 82 | 8.14 | 15.7 | 0.411 | 0.3075 | 0.6 |
| 83 | 8.23 | 15.6 | 0.443 | 0.3102 | 0.7 |
| 84 | 8.35 | 15.6 | 0.471 | 0.3023 | 0.7 |
| 85 | 8.49 | 15.5 | 0.362 | 0.3302 | 0.4 |
| 86 | 8.63 | 15.4 | 0.507 | 0.2981 | 1.0 |
| 87 | 8.79 | 15.3 | 0.422 | 0.2329 | 0.7 |
| 88 | 8.90 | 15.3 | 0.436 | 0.2366 | 0.8 |
| 89 | 8.99 | 15.2 | 0.320 | 0.2137 | 0.5 |
| 90 | 9.09 | 15.1 | 0.428 | 0.2431 | 0.8 |
| 91 | 9.18 | 15.1 | 0.449 | 0.2652 | 0.8 |
| 92 | 9.33 | 15.0 | 0.432 | 0.2589 | 0.7 |
| 93 | 9.46 | 14.9 | 0.415 | 0.2904 | 0.6 |
| 94 | 9.60 | 14.9 | 0.461 | 0.2758 | 0.7 |
| 95 | 9.70 | 14.8 | 0.407 | 0.2779 | 0.6 |
| 96 | 9.76 | 14.8 | 0.486 | 0.2842 | 0.8 |
| 97 | 9.85 | 14.7 | 0.421 | 0.2774 | 0.6 |
| 98 | 9.94 | 14.7 | 0.358 | 0.2688 | 0.5 |
| 99 | 10.00 | 14.6 | 0.328 | 0.2621 | 0.4 |
| 100 | 10.08 | 14.6 | 0.249 | 0.2574 | 0.2 |
| 101 | 10.15 | 14.5 | 0.333 | 0.2505 | 0.4 |
| 102 | 10.24 | 14.5 | 0.400 | 0.2613 | 0.6 |
| 103 | 10.34 | 14.4 | 0.484 | 0.2676 | 0.8 |
| 104 | 10.47 | 14.3 | 0.355 | 0.3233 | 0.4 |
| 105 | 10.58 | 14.3 | 0.310 | 0.2892 | 0.3 |
| 106 | 10.67 | 14.2 | 0.467 | 0.3210 | 0.6 |
| 107 | 10.80 | 14.1 | 0.438 | 0.3473 | 0.5 |
| 108 | 10.93 | 14.0 | 0.467 | 0.3517 | 0.7 |
| 109 | 11.06 | 14.0 | 0.532 | 0.3226 | 1.0 |
| 110 | 11.38 | 13.8 | 0.485 | 0.4163 | 0.6 |
| 111 | 11.52 | 13.7 | 0.411 | 0.4215 | 0.4 |
| 112 | 11.71 | 13.6 | 0.464 | 0.3306 | 0.6 |
| 113 | 12.14 | 13.3 | 0.127 | 0.1961 | 0.1 |
| 114 | 12.70 | 12.9 | 0.194 | 0.5549 | 0.1 |
| 115 | 13.00 | 12.7 | 0.131 | 0.2199 | 0.1 |
| 116 | 13.73 | 12.2 | 0.175 | 0.3751 | 0.1 |
| 117 | 13.83 | 12.2 | 0.293 | 0.3650 | 0.2 |
| 118 | 13.96 | 12.1 | 0.351 | 0.3504 | 0.3 |
| 119 | 14.11 | 12.0 | 0.340 | 0.3409 | 0.3 |
| 120 | 14.18 | 11.9 | 0.353 | 0.3997 | 0.2 |
| 121 | 14.45 | 11.7 | 0.255 | 0.3969 | 0.1 |
| 122 | 14.73 | 11.6 | 0.289 | 0.4879 | 0.1 |
| 123 | 14.79 | 11.5 | 0.237 | 0.4987 | 0.1 |
| 124 | 14.89 | 11.5 | 0.263 | 0.5013 | 0.1 |
| 125 | 15.54 | 11.0 | 0.147 | 0.4042 | 0.0 |
| 126 | 15.62 | 11.0 | 0.210 | 0.3955 | 0.1 |
| 127 | 15.76 | 10.9 | 0.274 | 0.4238 | 0.1 |
| 128 | 15.99 | 10.7 | 0.354 | 0.4066 | 0.2 |
| 129 | 16.09 | 10.7 | 0.413 | 0.3902 | 0.3 |
| 130 | 16.18 | 10.6 | 0.531 | 0.3738 | 0.6 |
| 131 | 16.58 | 10.3 | 0.569 | 0.3006 | 0.8 |
| 132 | 16.76 | 10.2 | 0.437 | 0.2820 | 0.5 |
| 133 | 17.35 | 9.8 | 0.273 | 0.3357 | 0.1 |
| 134 | 17.49 | 9.7 | 0.460 | 0.3686 | 0.4 |
| 135 | 17.64 | 9.6 | 0.378 | 0.4092 | 0.3 |
| 136 | 17.78 | 9.6 | 0.412 | 0.4721 | 0.3 |
| 137 | 18.09 | 9.4 | 0.730 | 0.4853 | 0.8 |
| 138 | 18.32 | 9.2 | 0.678 | 0.4689 | 0.6 |
| 139 | 18.58 | 9.0 | 0.892 | 0.4194 | 1.5 |
| 140 | 18.83 | 8.9 | 0.751 | 0.3709 | 1.3 |
| 141 | 21.75 | 7.2 | 0.207 | 0.2540 | 0.1 |
| 142 | 21.85 | 7.1 | 0.360 | 0.2214 | 0.3 |
| 143 | 22.19 | 6.9 | 0.185 | 0.3335 | 0.1 |
| 144 | 22.28 | 6.9 | 0.295 | 0.2911 | 0.2 |
| 145 | 22.72 | 6.6 | 0.425 | 0.2366 | 0.5 |
| 146 | 22.88 | 6.5 | 0.561 | 0.2207 | 0.6 |
| 147 | 23.28 | 6.3 | 0.330 | 0.4533 | 0.1 |
| 148 | 23.42 | 6.3 | 0.258 | 0.3962 | 0.1 |
| 149 | 23.58 | 6.2 | 0.412 | 0.4040 | 0.2 |
| 150 | 23.79 | 6.1 | 0.479 | 0.4492 | 0.2 |
| 151 | 24.02 | 6.0 | 0.449 | 0.3830 | 0.2 |
| 152 | 24.21 | 5.9 | 0.527 | 0.4150 | 0.3 |
| 153 | 24.64 | 5.6 | 0.195 | 0.5357 | 0.0 |
| 154 | 24.75 | 5.6 | 0.328 | 0.6197 | 0.1 |
| 155 | 25.23 | 5.4 | 0.301 | 0.3175 | 0.1 |
| 156 | 25.39 | 5.3 | 0.157 | 0.3618 | 0.0 |
| 157 | 25.58 | 5.2 | 0.197 | 0.3512 | 0.0 |
| 158 | 25.81 | 5.1 | 0.321 | 0.2430 | 0.2 |
| 159 | 25.90 | 5.1 | 0.351 | 0.2425 | 0.2 |
| 160 | 26.15 | 5.0 | 0.566 | 0.1901 | 0.7 |
| 161 | 26.33 | 4.9 | 0.502 | 0.1564 | 0.6 |
| 162 | 26.53 | 4.8 | 0.222 | 0.1583 | 0.1 |
| 163 | 26.72 | 4.7 | 0.531 | 0.1340 | 0.9 |
| 164 | 26.88 | 4.6 | 0.636 | 0.1319 | 1.3 |
| 165 | 27.65 | 4.3 | 0.285 | 0.2053 | 0.2 |
| 166 | 27.92 | 4.2 | 0.255 | 0.1928 | 0.2 |
| 167 | 28.05 | 4.2 | 0.171 | 0.2337 | 0.1 |
| 168 | 28.48 | 4.0 | 0.349 | 0.1796 | 0.3 |

The heat capacity comes to 2.32 MJ/(m³ K), and the last column to 0.606 W/(m K). The mean mode moves at 0.41 km/s and has a width of 0.21 THz, against a mean spacing between branches of 28.57/168 = 0.17 THz. Weighted by the particle conductivity, the median speed is 1.81 km/s, the median lifetime 6.8 ps and the median mean free path 12 nm.

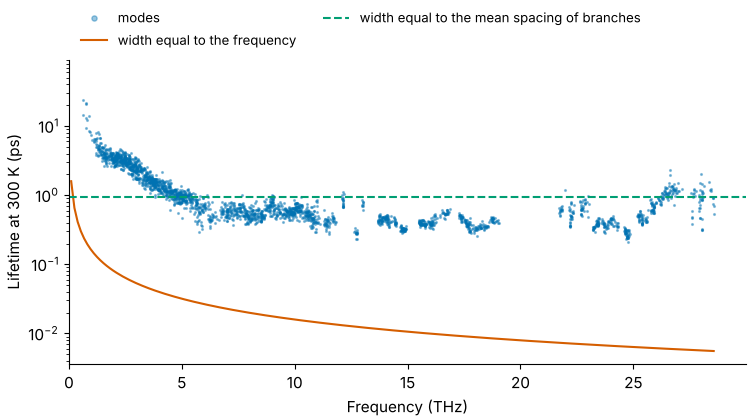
The lifetimes at 300 K of 2,500 modes of S2, picked at random from the mesh's distinct wave vectors. Modes below the dashed line overlap their neighbours, as do some above it where branches crowd. Below the solid line a mode would hardly oscillate, and none of those drawn lies there.

### The conductivity

Conductivities are in W/(m K). x, y and z are the Cartesian axes in which the conventional cell's unit vectors are a = (1.000, 0.000, 0.000), b = (−0.066, 0.998, 0.000), c = (−0.014, −0.045, 0.999).

| T (K) | xx | yy | zz | yz | xz | xy | Mean as particles | Mean between branches | Mean in total | Width ÷ frequency, capped at 100%, mean by heat capacity |
| --- | --- | --- | --- | --- | --- | --- | --- | --- | --- | --- |
| 50 | 5.112 | 6.463 | 5.386 | 0.720 | −0.066 | 0.061 | 5.602 | 0.052 | 5.654 | 0.3% |
| 100 | 1.944 | 2.552 | 2.163 | 0.256 | −0.029 | 0.053 | 2.053 | 0.167 | 2.220 | 0.8% |
| 150 | 1.287 | 1.764 | 1.510 | 0.163 | −0.023 | 0.045 | 1.261 | 0.260 | 1.520 | 1.3% |
| 200 | 1.025 | 1.460 | 1.255 | 0.124 | −0.020 | 0.040 | 0.919 | 0.328 | 1.247 | 1.8% |
| 300 | 0.807 | 1.221 | 1.045 | 0.091 | −0.016 | 0.035 | 0.606 | 0.418 | 1.024 | 2.7% |
| 400 | 0.714 | 1.125 | 0.955 | 0.078 | −0.014 | 0.032 | 0.457 | 0.475 | 0.931 | 3.6% |
| 500 | 0.662 | 1.074 | 0.907 | 0.072 | −0.013 | 0.030 | 0.367 | 0.514 | 0.881 | 4.4% |
| 600 | 0.630 | 1.043 | 0.877 | 0.068 | −0.011 | 0.030 | 0.308 | 0.542 | 0.850 | 5.3% |
| 750 | 0.601 | 1.015 | 0.850 | 0.064 | −0.010 | 0.029 | 0.248 | 0.574 | 0.822 | 6.6% |
| 900 | 0.584 | 0.997 | 0.835 | 0.061 | −0.008 | 0.029 | 0.207 | 0.598 | 0.805 | 7.8% |

At 300 K the principal values are 0.801, 1.01 and 1.26, and the terms between branches give 41% of the mean. From 300 to 600 K the mean goes as T to the power −0.27, where particles with a classical heat capacity would give −1. The value at 50 K hangs on few modes, and is the least sure.

With the heat capacity C, the mean conductivity gives the diffusivity κ/C, which sets how fast a change of temperature spreads, and the effusivity √(κC), which sets how much heat a surface takes up.

| T (K) | κ (W/(m K)) | C (MJ/(m³ K)) | Diffusivity (mm²/s) | Effusivity (W √s/(m² K)) |
| --- | --- | --- | --- | --- |
| 100 | 2.22 | 1.19 | 1.87 | 1620 |
| 300 | 1.02 | 2.32 | 0.442 | 1540 |
| 600 | 0.850 | 2.78 | 0.306 | 1540 |

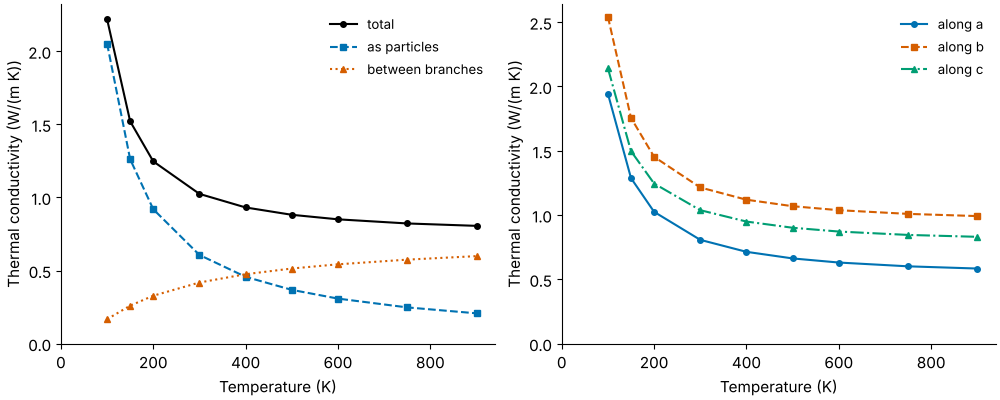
The lattice's thermal conductivity of S2, on a mesh and with Lorentzian lines, as the mean over directions with its two parts (left), and in total along the conventional cell's axes (right).

### Which phonons carry it

| Frequency (THz) | Particle conductivity at 300 K (mW/(m K)) |
| --- | --- |
| 0.00 to 1.43 | 382.4 |
| 1.43 to 2.86 | 118.9 |
| 2.86 to 4.28 | 41.4 |
| 4.28 to 5.71 | 17.2 |
| 5.71 to 7.14 | 5.6 |
| 7.14 to 8.57 | 6.8 |
| 8.57 to 10.00 | 9.2 |
| 10.00 to 11.43 | 6.4 |
| 11.43 to 12.85 | 1.4 |
| 12.85 to 14.28 | 1.1 |
| 14.28 to 15.71 | 0.6 |
| 15.71 to 17.14 | 2.6 |
| 17.14 to 18.57 | 2.7 |
| 18.57 to 20.00 | 2.6 |
| 20.00 to 21.42 | 0.0 |
| 21.42 to 22.85 | 1.1 |
| 22.85 to 24.28 | 1.6 |
| 24.28 to 25.71 | 0.4 |
| 25.71 to 27.14 | 3.8 |
| 27.14 to 28.57 | 0.7 |

| Mean free path up to (nm) | Share of the particle conductivity |
| --- | --- |
| 0.12 | 0.3% |
| 0.24 | 2.0% |
| 0.48 | 7.3% |
| 0.96 | 14.1% |
| 1.9 | 23.4% |
| 3.9 | 32.5% |
| 7.7 | 41.0% |
| 15 | 52.8% |
| 31 | 71.2% |
| 62 | 94.8% |

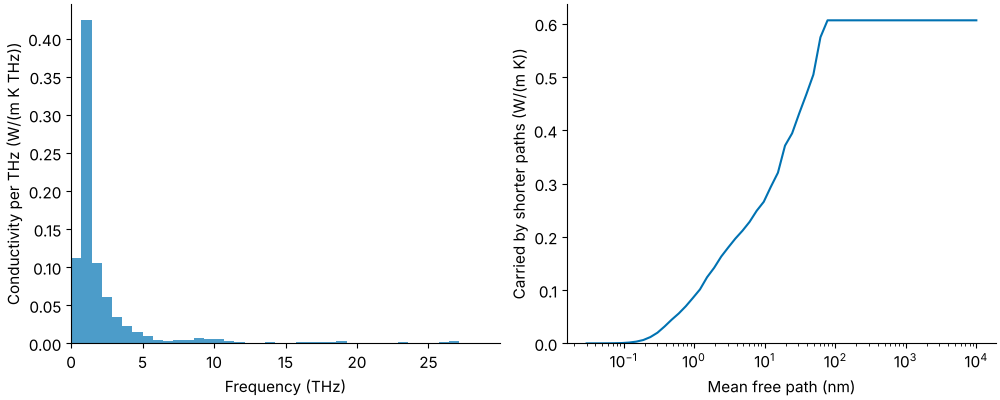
Which phonons of S2 carry the particle part of the conductivity at 300 K, by frequency (left) and accumulated over mean free path (right). Half of it comes from under 1.2 THz, and half from paths shorter than 12 nm.

Walls a distance L apart add a rate of about v/L to each mode. This is the mean conductivity with them, taking the terms between branches as unchanged, beside that of an isotopically pure crystal.

| T (K) | Large crystal | L = 10 nm | L = 30 nm | L = 100 nm | L = 1,000 nm | No isotopes |
| --- | --- | --- | --- | --- | --- | --- |
| 100 | 2.22 | 0.689 | 1.02 | 1.45 | 2.06 | 2.25 |
| 300 | 1.02 | 0.725 | 0.834 | 0.934 | 1.01 | 1.03 |
| 600 | 0.850 | 0.740 | 0.789 | 0.826 | 0.847 | 0.853 |

### Convergence

At 300 K, as means over directions in W/(m K):

| Run | Wave vectors | Range of the constants (Å) | As particles | Between branches | Total |
| --- | --- | --- | --- | --- | --- |
| Main | 72 | 5.41 | 0.606 | 0.418 | 1.024 |
| Coarser mesh | 24 | 5.41 | 0.438 | 0.426 | 0.864 |
| Coarser mesh and shorter range | 24 | 4.44 | 0.453 | 0.424 | 0.877 |

The bar below also uses the test against r²SCAN+rVV10 that was made for the thermal expansion, in which the potential's harmonic forces were 1.00 times DFT's, and its anharmonic ones 0.98 times.

The runs' differences give an error bar on the mean at 300 K. Where the finer mesh gives more, what a mesh misses is taken to go as its spacing. The particle part goes as the harmonic constants to the power 3.5, over the square of the cubic ones, and the coherence roughly as the root of the harmonic ones. Scaling each set to match DFT's forces gives the last two rows.

| Source | Arithmetic | Change (W/(m K)) |
| --- | --- | --- |
| Mesh, carried on to an endless one | (1.024 − 0.864)/(∛(72/24) − 1) | 0.362 |
| Range of the constants | 0.877 − 0.864 | 0.013 |
| The potential against DFT, in the particle part | 0.606 × (0.98²/1.00^3.5 − 1) | −0.024 |
| The potential against DFT, in the coherence | 0.418 × (1/√1.00 − 1) | 0.000 |

The root of the sum of their squares is 0.363 W/(m K).

A finite mesh misses the longest sound waves, and relaxation times treat collisions that keep the crystal momentum as if they resisted the flow. Both tend to make the value too low, and leaving out four-phonon scattering and defects makes it too high.

## The polymorph's values

At 300 K the mean is 1.0 ± 0.4 W/(m K). That bar is the mean's alone, and covers the mesh and the range of the third-order constants, and the potential's difference from DFT. It doesn't cover the harmonic supercell's size, four-phonon scattering, the shift of frequencies with temperature or defects, which may matter more.

At 300 K S2 conducts 0.807, 1.21 and 1.04 W/(m K) along its conventional axes a, b and c. Half of its particle part comes from mean free paths under 12 nm, and grains of 30 nm would bring the mean down to 0.834 W/(m K).

In S2 a coarser mesh changes the value at 300 K by −16%, so it isn't converged to better than that. For Mg in S2 42% of the rms force isn't harmonic at 600 K, so that element's motion is rough from there. No separate long-range electric term is added to the phonons, so the splitting of longitudinal from transverse optical modes is missing at Γ and rough near it. The values are for a perfect crystal, and assume that the phase survives at each temperature.


